# Thermal expansion and heat capacity: TiRe6Si2O18, polymorph S1

The nominal charges in TiRe6Si2O18 are Ti +4, Re +4, Si +4 and O -2.

The phonons here are calculated in the learned interatomic potential that was used for the structure search.

A harmonic crystal doesn't expand. A real one does because its frequencies change with strain, so that straining it can lower the phonons' free energy at the cost of some elastic energy. Two routes are taken. The first expands to first order about the static structure, which gives every direction. The second finds the least of the free energy over several volumes, which also gives the bulk modulus against temperature, but it keeps the static shape of the cell at each volume. Neither includes the change of frequency that the phonons' own amplitudes bring.

Polymorph S1's values are those of ordering S1 (P-31m, 27 atoms) alone. It stands for 100% of the weight at 300 K, which is its own and that of any other orderings that weren't calculated and are assigned to it. It is periodic, so disorder among the sites isn't included.

## Polymorph S1

The ordering (P-31m, 27 atoms) was taken from DFT and relaxed again in the learned potential, since phonons need a structure at rest in the forces that are used. Its volume went from 9.521 to 9.464 Å³ per atom, a change of −0.6%, and the furthest that an atom moved within the cell was 0.005 Å. The conventional cell is then a = 4.622, b = 4.622 and c = 13.810 Å, with α = 90.0°, β = 90.0° and γ = 120.0°.

The force constants come from moving each of the 27 atoms of the primitive cell by ±0.02 Å along three axes, in a supercell of 3483 atoms. On a mesh of 12×12×4 wave vectors, which avoids Γ, the frequencies reach 28.09 THz and average 14.12 THz. The lowest is 0.51 THz, so none is imaginary.

The mesh's modes are spread as follows, per atom of the crystal. Each mode is divided among the elements by their shares of its kinetic energy.

| Frequency (THz) | All | O | Si | Ti | Re |
| --- | --- | --- | --- | --- | --- |
| 0.00 to 0.94 | 0.0009 | 0.0002 | 0.0000 | 0.0000 | 0.0007 |
| 0.94 to 1.87 | 0.0063 | 0.0012 | 0.0002 | 0.0002 | 0.0047 |
| 1.87 to 2.81 | 0.0192 | 0.0034 | 0.0006 | 0.0006 | 0.0145 |
| 2.81 to 3.75 | 0.0507 | 0.0080 | 0.0012 | 0.0018 | 0.0397 |
| 3.75 to 4.68 | 0.1358 | 0.0183 | 0.0017 | 0.0034 | 0.1124 |
| 4.68 to 5.62 | 0.1707 | 0.0195 | 0.0016 | 0.0067 | 0.1429 |
| 5.62 to 6.56 | 0.1708 | 0.0140 | 0.0021 | 0.0103 | 0.1445 |
| 6.56 to 7.49 | 0.1124 | 0.0108 | 0.0022 | 0.0026 | 0.0968 |
| 7.49 to 8.43 | 0.0741 | 0.0263 | 0.0011 | 0.0280 | 0.0187 |
| 8.43 to 9.37 | 0.0231 | 0.0175 | 0.0027 | 0.0010 | 0.0019 |
| 9.37 to 10.30 | 0.1950 | 0.1422 | 0.0123 | 0.0238 | 0.0167 |
| 10.30 to 11.24 | 0.1929 | 0.1603 | 0.0106 | 0.0104 | 0.0117 |
| 11.24 to 12.17 | 0.0967 | 0.0750 | 0.0031 | 0.0105 | 0.0081 |
| 12.17 to 13.11 | 0.1051 | 0.0862 | 0.0036 | 0.0086 | 0.0066 |
| 13.11 to 14.05 | 0.0468 | 0.0399 | 0.0044 | 0.0011 | 0.0014 |
| 14.05 to 14.98 | 0.2308 | 0.1503 | 0.0692 | 0.0003 | 0.0111 |
| 14.98 to 15.92 | 0.2537 | 0.1963 | 0.0458 | 0.0004 | 0.0113 |
| 15.92 to 16.86 | 0.0781 | 0.0723 | 0.0034 | 0.0001 | 0.0023 |
| 16.86 to 17.79 | 0.0741 | 0.0715 | 0.0007 | 0.0000 | 0.0019 |
| 17.79 to 18.73 | 0.2072 | 0.1621 | 0.0418 | 0.0000 | 0.0032 |
| 18.73 to 19.67 | 0.0891 | 0.0842 | 0.0033 | 0.0000 | 0.0016 |
| 19.67 to 20.60 | 0.0592 | 0.0565 | 0.0002 | 0.0003 | 0.0022 |
| 20.60 to 21.54 | 0.1262 | 0.1210 | 0.0004 | 0.0003 | 0.0044 |
| 21.54 to 22.48 | 0.0855 | 0.0829 | 0.0003 | 0.0002 | 0.0022 |
| 22.48 to 23.41 | 0.0619 | 0.0608 | 0.0001 | 0.0002 | 0.0008 |
| 23.41 to 24.35 | 0.0467 | 0.0441 | 0.0018 | 0.0000 | 0.0007 |
| 24.35 to 25.29 | 0.1533 | 0.1452 | 0.0062 | 0.0002 | 0.0017 |
| 25.29 to 26.22 | 0.0574 | 0.0550 | 0.0015 | 0.0001 | 0.0008 |
| 26.22 to 27.16 | 0.0026 | 0.0024 | 0.0002 | 0.0000 | 0.0000 |
| 27.16 to 28.10 | 0.0741 | 0.0728 | 0.0001 | 0.0000 | 0.0012 |

### Heat capacity and entropy

With x = hν/kT, a mode adds k·x²eˣ/(eˣ − 1)² to the heat capacity, k[x/(eˣ − 1) − ln(1 − e⁻ˣ)] to the entropy, and hν/2 + kT ln(1 − e⁻ˣ) to the free energy. These are averaged over the mesh, and given per atom. The mean square frequency is 243.67 THz², which corresponds to a Debye temperature of (h/k)·√(5⟨ν²⟩/3) = 967 K.

| T (K) | Free energy (meV) | Energy (meV) | Entropy (k) | Cv (k) | Cv (J/(g K)) |
| --- | --- | --- | --- | --- | --- |
| 0 | 87.58 | 87.58 | 0.0000 | 0.0000 | 0.0000 |
| 30 | 87.57 | 87.60 | 0.0087 | 0.0300 | 0.0045 |
| 40 | 87.56 | 87.64 | 0.0231 | 0.0759 | 0.0113 |
| 50 | 87.53 | 87.73 | 0.0466 | 0.1399 | 0.0208 |
| 75 | 87.34 | 88.24 | 0.1394 | 0.3365 | 0.0501 |
| 100 | 86.91 | 89.20 | 0.2655 | 0.5524 | 0.0822 |
| 125 | 86.18 | 90.62 | 0.4126 | 0.7746 | 0.1152 |
| 150 | 85.12 | 92.53 | 0.5734 | 0.9938 | 0.1478 |
| 200 | 81.92 | 97.70 | 0.9157 | 1.3944 | 0.2074 |
| 250 | 77.22 | 104.44 | 1.2635 | 1.7225 | 0.2562 |
| 300 | 71.04 | 112.44 | 1.6011 | 1.9779 | 0.2942 |
| 350 | 63.45 | 121.40 | 1.9214 | 2.1734 | 0.3233 |
| 400 | 54.52 | 131.10 | 2.2218 | 2.3229 | 0.3455 |
| 450 | 44.33 | 141.37 | 2.5023 | 2.4381 | 0.3626 |
| 500 | 32.98 | 152.07 | 2.7641 | 2.5279 | 0.3760 |
| 600 | 7.08 | 174.45 | 3.2371 | 2.6554 | 0.3950 |
| 700 | −22.65 | 197.71 | 3.6531 | 2.7388 | 0.4074 |
| 800 | −55.75 | 221.57 | 4.0228 | 2.7958 | 0.4159 |
| 900 | −91.87 | 245.85 | 4.3545 | 2.8363 | 0.4219 |
| 1000 | −130.71 | 270.43 | 4.6550 | 2.8660 | 0.4263 |

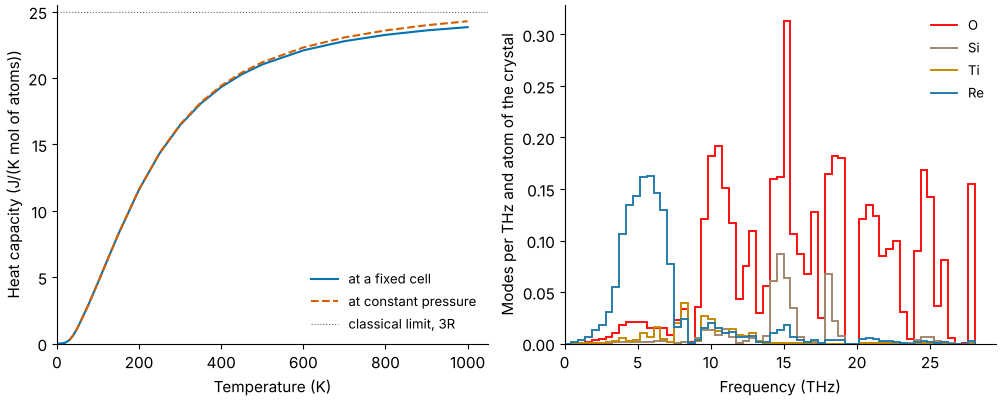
The lattice's heat capacity in S1 (left), and the density of the phonons from which it comes, divided among the elements by their shares of each mode's kinetic energy (right).

### Stiffness

The cell was strained by ±0.6% in each of the six Voigt directions, with shears as engineering strains, and its atoms were relaxed each time. x, y and z are the Cartesian axes in which the conventional cell's unit vectors are a = (1.000, 0.000, 0.000), b = (−0.500, 0.866, 0.000), c = (0.000, 0.000, 1.000). Stresses are in GPa, and positive in tension.

| Strain | xx | yy | zz | yz | xz | xy | Energy (meV/atom) | Largest shift (Å) |
| --- | --- | --- | --- | --- | --- | --- | --- | --- |
| +xx | 3.127 | 1.101 | 1.352 | 0.000 | 0.249 | 0.000 | 0.560 | 0.005 |
| −xx | −3.238 | −1.149 | −1.392 | 0.000 | −0.248 | 0.000 | 0.573 | 0.005 |
| +yy | 1.113 | 3.115 | 1.352 | 0.000 | −0.249 | 0.000 | 0.559 | 0.005 |
| −yy | −1.138 | −3.250 | −1.392 | 0.000 | 0.248 | 0.000 | 0.575 | 0.006 |
| +zz | 1.340 | 1.340 | 2.941 | 0.000 | 0.000 | 0.000 | 0.526 | 0.005 |
| −zz | −1.404 | −1.404 | −3.007 | 0.000 | 0.000 | 0.000 | 0.534 | 0.005 |
| +yz | −0.011 | −0.011 | −0.018 | 1.507 | −0.004 | −0.248 | 0.270 | 0.008 |
| −yz | −0.011 | −0.011 | −0.018 | −1.507 | −0.004 | 0.248 | 0.270 | 0.008 |
| +xz | 0.237 | −0.259 | −0.018 | 0.000 | 1.512 | 0.000 | 0.271 | 0.007 |
| −xz | −0.259 | 0.238 | −0.018 | 0.000 | −1.503 | 0.000 | 0.270 | 0.007 |
| +xy | −0.015 | −0.004 | 0.001 | −0.248 | 0.000 | 1.029 | 0.185 | 0.005 |
| −xy | −0.015 | −0.004 | 0.001 | 0.248 | 0.000 | −1.029 | 0.185 | 0.005 |

Each column of the stiffness is the difference between two such stresses over 0.012. So C₁₁ = (3.127 − (−3.238))/0.012 = 530.4 GPa. Making the matrix symmetric and giving it the relaxed structure's symmetry changes no entry by more than 0.1 GPa.

| C (GPa) | xx | yy | zz | yz | xz | xy |
| --- | --- | --- | --- | --- | --- | --- |
| xx | 530.4 | 187.5 | 228.7 | 0.0 | 41.4 | 0.0 |
| yy | 187.5 | 530.4 | 228.7 | 0.0 | −41.4 | 0.0 |
| zz | 228.7 | 228.7 | 495.7 | 0.0 | 0.0 | 0.0 |
| yz | 0.0 | 0.0 | 0.0 | 251.2 | 0.0 | −41.4 |
| xz | 41.4 | −41.4 | 0.0 | 0.0 | 251.2 | 0.0 |
| xy | 0.0 | 0.0 | 0.0 | −41.4 | 0.0 | 171.4 |

Its least eigenvalue is 153.9 GPa, so it resists every strain. Its inverse is the compliance S, and one over the sum of S's upper left nine entries is the static bulk modulus under even pressure, 316.2 GPa.

### Grüneisen parameters

The force constants were calculated again in each of the twelve strained cells. A mode with eigenvector e and angular frequency ω then has γᵢ = −⟨e|∂D/∂εᵢ|e⟩/(2ω²) = −∂ln ω/∂εᵢ, where D is the dynamical matrix, and its volume parameter is the mean of γ along x, y and z. The optical modes at Γ are these. Each tensor is given the relaxed structure's symmetry, since a supercell can have less. Modes within 0.005 THz share their mean. No separate long-range electric term is added to the phonons, so the splitting of longitudinal from transverse optical modes is missing at Γ and rough near it.

| Mode | THz | Mostly | γ xx | γ yy | γ zz | γ volume |
| --- | --- | --- | --- | --- | --- | --- |
| 4 | 3.09 | Re 83% | 1.03 | 1.03 | 2.45 | 1.51 |
| 5 | 3.09 | Re 83% | 1.03 | 1.03 | 2.45 | 1.51 |
| 6 | 3.34 | Re 81% | 1.16 | 1.16 | 2.26 | 1.53 |
| 7 | 3.35 | Re 81% | 1.16 | 1.16 | 2.26 | 1.53 |
| 8 | 4.35 | Re 82% | 1.31 | 1.31 | 1.79 | 1.47 |
| 9 | 4.76 | Re 83% | 1.27 | 1.27 | 1.80 | 1.44 |
| 10 | 5.88 | Re 96% | 0.75 | 0.75 | 0.20 | 0.57 |
| 11 | 6.04 | Re 97% | 0.82 | 0.82 | 0.45 | 0.70 |
| 12 | 6.25 | Re 97% | 0.91 | 0.91 | 0.60 | 0.80 |
| 13 | 6.45 | Re 64% | 2.09 | 2.09 | 0.96 | 1.72 |
| 14 | 6.45 | Re 64% | 2.09 | 2.09 | 0.96 | 1.72 |
| 15 | 7.03 | Re 86% | 1.79 | 1.79 | −0.16 | 1.14 |
| 16 | 7.03 | Re 86% | 1.79 | 1.79 | −0.16 | 1.14 |
| 17 | 7.39 | Re 91% | 1.96 | 1.96 | 0.14 | 1.35 |
| 18 | 7.40 | Re 91% | 1.96 | 1.96 | 0.14 | 1.35 |
| 19 | 7.51 | O 48% | 0.35 | 0.35 | 0.71 | 0.47 |
| 20 | 7.52 | O 48% | 0.35 | 0.35 | 0.71 | 0.47 |
| 21 | 8.83 | O 79% | 0.14 | 0.14 | 0.31 | 0.19 |
| 22 | 8.84 | O 79% | 0.14 | 0.14 | 0.31 | 0.19 |
| 23 | 9.73 | O 60% | 0.40 | 0.40 | 1.11 | 0.64 |
| 24 | 9.73 | O 60% | 0.40 | 0.40 | 1.11 | 0.64 |
| 25 | 10.30 | O 89% | 0.19 | 0.19 | 0.96 | 0.45 |
| 26 | 10.31 | O 89% | 0.19 | 0.19 | 0.96 | 0.45 |
| 27 | 10.36 | O 72% | 0.08 | 0.08 | 0.92 | 0.36 |
| 28 | 10.36 | O 72% | 0.08 | 0.08 | 0.92 | 0.36 |
| 29 | 10.67 | Ti 53% | 0.84 | 0.84 | −0.25 | 0.48 |
| 30 | 10.95 | O 92% | 0.26 | 0.26 | 0.85 | 0.46 |
| 31 | 10.95 | O 92% | 0.26 | 0.26 | 0.85 | 0.46 |
| 32 | 11.37 | O 92% | 0.11 | 0.11 | 1.04 | 0.42 |
| 33 | 11.37 | O 92% | 0.11 | 0.11 | 1.04 | 0.42 |
| 34 | 12.70 | O 78% | 1.01 | 1.01 | 0.58 | 0.87 |
| 35 | 13.17 | O 84% | 0.89 | 0.89 | 0.55 | 0.78 |
| 36 | 13.39 | O 65% | 1.16 | 1.16 | 0.24 | 0.86 |
| 37 | 13.63 | O 94% | 0.85 | 0.85 | 0.21 | 0.63 |
| 38 | 14.09 | Si 49% | 1.33 | 1.33 | 1.55 | 1.41 |
| 39 | 14.09 | Si 49% | 1.33 | 1.33 | 1.55 | 1.41 |
| 40 | 14.10 | Si 56% | 1.33 | 1.33 | 1.55 | 1.41 |
| 41 | 14.10 | Si 56% | 1.33 | 1.33 | 1.55 | 1.41 |
| 42 | 14.83 | O 89% | 1.42 | 1.42 | 1.14 | 1.33 |
| 43 | 14.84 | O 89% | 1.42 | 1.42 | 1.14 | 1.33 |
| 44 | 15.06 | O 69% | 1.26 | 1.26 | 0.77 | 1.10 |
| 45 | 15.21 | O 96% | 1.62 | 1.62 | 0.79 | 1.35 |
| 46 | 15.23 | O 97% | 1.58 | 1.58 | 0.89 | 1.35 |
| 47 | 15.56 | O 99% | 1.58 | 1.58 | 0.78 | 1.31 |
| 48 | 15.58 | O 100% | 1.54 | 1.54 | 0.90 | 1.32 |
| 49 | 15.74 | Si 59% | 1.35 | 1.35 | 1.08 | 1.26 |
| 50 | 15.86 | O 92% | 0.86 | 0.86 | 0.69 | 0.80 |
| 51 | 16.05 | O 94% | 1.33 | 1.33 | 1.11 | 1.26 |
| 52 | 16.05 | O 94% | 1.33 | 1.33 | 1.11 | 1.26 |
| 53 | 16.51 | Si 66% | 0.96 | 0.96 | 0.68 | 0.87 |
| 54 | 17.24 | O 98% | 1.39 | 1.39 | 1.21 | 1.33 |
| 55 | 17.27 | O 100% | 1.34 | 1.34 | 1.17 | 1.28 |
| 56 | 17.90 | O 73% | 1.21 | 1.21 | 1.30 | 1.24 |
| 57 | 17.90 | O 73% | 1.21 | 1.21 | 1.30 | 1.24 |
| 58 | 18.35 | O 79% | 1.24 | 1.24 | 1.28 | 1.25 |
| 59 | 18.35 | O 79% | 1.24 | 1.24 | 1.28 | 1.25 |
| 60 | 18.76 | O 96% | 1.17 | 1.17 | 1.09 | 1.14 |
| 61 | 18.76 | O 96% | 1.17 | 1.17 | 1.09 | 1.14 |
| 62 | 19.02 | O 95% | 1.19 | 1.19 | 1.05 | 1.15 |
| 63 | 19.02 | O 95% | 1.19 | 1.19 | 1.05 | 1.15 |
| 64 | 20.30 | O 98% | 1.89 | 1.89 | 2.72 | 2.16 |
| 65 | 20.30 | O 98% | 1.89 | 1.89 | 2.72 | 2.16 |
| 66 | 21.15 | O 99% | 1.87 | 1.87 | 2.48 | 2.07 |
| 67 | 21.15 | O 99% | 1.87 | 1.87 | 2.48 | 2.07 |
| 68 | 21.67 | O 92% | 1.94 | 1.94 | 1.79 | 1.89 |
| 69 | 21.69 | O 98% | 1.87 | 1.87 | 2.21 | 1.99 |
| 70 | 21.69 | O 98% | 1.87 | 1.87 | 2.21 | 1.99 |
| 71 | 22.01 | O 98% | 1.89 | 1.89 | 2.09 | 1.96 |
| 72 | 22.01 | O 98% | 1.89 | 1.89 | 2.09 | 1.96 |
| 73 | 24.30 | O 96% | 1.80 | 1.80 | 2.24 | 1.95 |
| 74 | 24.30 | O 96% | 1.80 | 1.80 | 2.24 | 1.95 |
| 75 | 24.47 | O 95% | 1.85 | 1.85 | 2.22 | 1.97 |
| 76 | 24.47 | O 95% | 1.84 | 1.84 | 2.22 | 1.97 |
| 77 | 25.41 | O 89% | 1.95 | 1.95 | 1.74 | 1.88 |
| 78 | 25.91 | O 92% | 1.74 | 1.74 | 1.91 | 1.80 |
| 79 | 26.70 | O 90% | 1.80 | 1.80 | 1.72 | 1.77 |
| 80 | 27.96 | O 97% | 1.47 | 1.47 | 1.59 | 1.51 |
| 81 | 28.10 | O 99% | 1.46 | 1.46 | 1.58 | 1.50 |

Over the whole mesh, with the branches numbered by frequency at each wave vector:

| Branch | Range (THz) | Mean γ | Its standard deviation | Heat capacity at 300 K (k) | Mostly |
| --- | --- | --- | --- | --- | --- |
| 1 | 0.51 to 4.40 | 0.48 | 0.38 | 0.976 | Re 77% |
| 2 | 0.63 to 4.57 | 0.66 | 0.34 | 0.972 | Re 78% |
| 3 | 1.08 to 4.60 | 0.64 | 0.30 | 0.970 | Re 80% |
| 4 | 2.19 to 4.67 | 0.75 | 0.32 | 0.967 | Re 83% |
| 5 | 2.26 to 4.90 | 0.83 | 0.32 | 0.962 | Re 83% |
| 6 | 3.21 to 4.97 | 0.86 | 0.32 | 0.959 | Re 85% |
| 7 | 3.52 to 5.17 | 0.92 | 0.38 | 0.953 | Re 85% |
| 8 | 3.83 to 5.35 | 0.87 | 0.45 | 0.948 | Re 84% |
| 9 | 4.85 to 5.39 | 1.00 | 0.36 | 0.944 | Re 83% |
| 10 | 5.33 to 5.91 | 0.84 | 0.38 | 0.937 | Re 85% |
| 11 | 5.42 to 6.03 | 0.87 | 0.29 | 0.935 | Re 86% |
| 12 | 5.59 to 6.26 | 0.91 | 0.25 | 0.930 | Re 88% |
| 13 | 5.79 to 6.45 | 1.33 | 0.23 | 0.925 | Re 80% |
| 14 | 5.87 to 6.58 | 1.44 | 0.14 | 0.920 | Re 80% |
| 15 | 6.11 to 7.03 | 1.31 | 0.14 | 0.914 | Re 87% |
| 16 | 6.17 to 7.03 | 1.40 | 0.17 | 0.911 | Re 85% |
| 17 | 6.56 to 7.37 | 1.43 | 0.15 | 0.905 | Re 86% |
| 18 | 6.87 to 7.48 | 1.49 | 0.14 | 0.897 | Re 87% |
| 19 | 7.51 to 8.04 | 1.04 | 0.17 | 0.877 | Ti 39% |
| 20 | 7.54 to 8.29 | 0.96 | 0.23 | 0.871 | Ti 36% |
| 21 | 8.87 to 9.91 | 0.48 | 0.27 | 0.830 | O 70% |
| 22 | 8.88 to 10.02 | 0.61 | 0.30 | 0.826 | O 67% |
| 23 | 9.49 to 10.08 | 0.48 | 0.22 | 0.819 | O 74% |
| 24 | 9.54 to 10.16 | 0.45 | 0.21 | 0.816 | O 75% |
| 25 | 9.91 to 10.35 | 0.41 | 0.14 | 0.808 | O 78% |
| 26 | 9.98 to 10.48 | 0.38 | 0.14 | 0.804 | O 77% |
| 27 | 10.20 to 10.59 | 0.41 | 0.15 | 0.798 | O 81% |
| 28 | 10.43 to 10.83 | 0.39 | 0.17 | 0.792 | O 85% |
| 29 | 10.54 to 10.96 | 0.43 | 0.11 | 0.787 | O 86% |
| 30 | 10.66 to 11.17 | 0.51 | 0.07 | 0.779 | O 83% |
| 31 | 10.91 to 11.23 | 0.57 | 0.13 | 0.773 | O 80% |
| 32 | 11.17 to 11.46 | 0.67 | 0.20 | 0.767 | O 78% |
| 33 | 11.28 to 11.76 | 0.80 | 0.27 | 0.760 | O 79% |
| 34 | 11.73 to 12.67 | 1.03 | 0.16 | 0.739 | O 72% |
| 35 | 12.09 to 13.12 | 0.75 | 0.08 | 0.726 | O 88% |
| 36 | 12.49 to 13.47 | 0.91 | 0.11 | 0.712 | O 79% |
| 37 | 12.87 to 13.64 | 0.81 | 0.07 | 0.702 | O 85% |
| 38 | 13.57 to 14.14 | 0.93 | 0.17 | 0.675 | O 80% |
| 39 | 14.10 to 14.36 | 1.13 | 0.23 | 0.659 | O 71% |
| 40 | 14.12 to 14.46 | 1.31 | 0.10 | 0.656 | O 71% |
| 41 | 14.13 to 14.57 | 1.35 | 0.04 | 0.652 | O 68% |
| 42 | 14.55 to 14.83 | 1.34 | 0.05 | 0.644 | O 60% |
| 43 | 14.68 to 14.97 | 1.34 | 0.04 | 0.640 | O 60% |
| 44 | 14.80 to 15.16 | 1.36 | 0.05 | 0.636 | O 65% |
| 45 | 14.94 to 15.32 | 1.30 | 0.09 | 0.630 | O 67% |
| 46 | 15.00 to 15.36 | 1.26 | 0.07 | 0.625 | O 83% |
| 47 | 15.09 to 15.55 | 1.27 | 0.07 | 0.622 | O 85% |
| 48 | 15.16 to 15.57 | 1.29 | 0.06 | 0.620 | O 79% |
| 49 | 15.19 to 15.78 | 1.29 | 0.10 | 0.618 | O 78% |
| 50 | 15.26 to 15.94 | 1.25 | 0.07 | 0.615 | O 87% |
| 51 | 15.41 to 16.15 | 1.18 | 0.06 | 0.609 | O 59% |
| 52 | 16.04 to 16.35 | 1.27 | 0.03 | 0.588 | O 93% |
| 53 | 16.21 to 16.69 | 1.26 | 0.06 | 0.576 | O 95% |
| 54 | 16.96 to 17.24 | 1.32 | 0.01 | 0.557 | O 96% |
| 55 | 17.14 to 17.36 | 1.29 | 0.01 | 0.548 | O 97% |
| 56 | 17.82 to 17.96 | 1.34 | 0.04 | 0.527 | O 70% |
| 57 | 17.90 to 18.23 | 1.30 | 0.05 | 0.521 | O 71% |
| 58 | 18.00 to 18.35 | 1.38 | 0.07 | 0.516 | O 69% |
| 59 | 18.09 to 18.56 | 1.26 | 0.03 | 0.509 | O 77% |
| 60 | 18.52 to 18.76 | 1.19 | 0.03 | 0.501 | O 95% |
| 61 | 18.60 to 18.78 | 1.19 | 0.03 | 0.497 | O 94% |
| 62 | 18.78 to 19.01 | 1.20 | 0.03 | 0.493 | O 94% |
| 63 | 18.80 to 19.01 | 1.19 | 0.02 | 0.491 | O 96% |
| 64 | 20.30 to 20.64 | 2.09 | 0.03 | 0.439 | O 96% |
| 65 | 20.34 to 20.78 | 2.05 | 0.04 | 0.435 | O 94% |
| 66 | 20.72 to 21.16 | 2.01 | 0.04 | 0.423 | O 96% |
| 67 | 20.98 to 21.24 | 2.01 | 0.04 | 0.418 | O 96% |
| 68 | 21.07 to 21.70 | 2.02 | 0.04 | 0.413 | O 96% |
| 69 | 21.48 to 22.01 | 1.94 | 0.02 | 0.396 | O 97% |
| 70 | 21.90 to 22.51 | 1.90 | 0.03 | 0.384 | O 97% |
| 71 | 22.05 to 22.78 | 1.89 | 0.03 | 0.374 | O 98% |
| 72 | 22.12 to 23.43 | 1.86 | 0.03 | 0.362 | O 98% |
| 73 | 23.79 to 24.29 | 1.89 | 0.01 | 0.329 | O 94% |
| 74 | 24.30 to 24.62 | 1.91 | 0.02 | 0.319 | O 96% |
| 75 | 24.41 to 24.71 | 1.89 | 0.03 | 0.315 | O 95% |
| 76 | 24.53 to 25.15 | 1.89 | 0.03 | 0.308 | O 94% |
| 77 | 24.78 to 25.37 | 1.90 | 0.01 | 0.303 | O 94% |
| 78 | 25.04 to 26.18 | 1.88 | 0.03 | 0.293 | O 94% |
| 79 | 25.92 to 26.67 | 1.73 | 0.02 | 0.278 | O 97% |
| 80 | 27.63 to 27.96 | 1.51 | 0.00 | 0.239 | O 98% |
| 81 | 27.74 to 28.09 | 1.50 | 0.00 | 0.236 | O 98% |

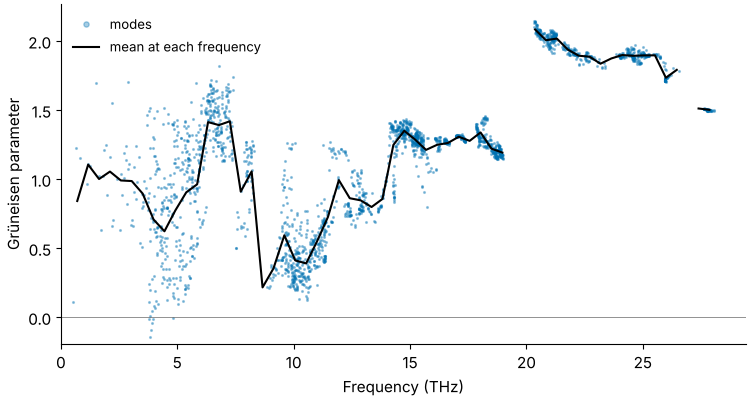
The volume Grüneisen parameters of 2,500 modes of S1 picked at random from the mesh, of which 0 lie outside the plot. A positive one softens as the crystal swells. Modes with a negative one hold 0.2% of the heat capacity at 300 K.

### Expansion to first order

Warming at a fixed cell builds up a thermal pressure, positive in compression, whose slope with temperature is Σ c·γᵢ/V over the modes, where c is a mode's heat capacity. Letting the cell yield turns that into α = S·Σ c·γ/V. At 300 K, Cv = 1.9779 k per atom and V = 9.464 Å³ per atom, so Cv/V = 2.8856 MPa/K.

| Direction | γ, weighted by heat capacity | Thermal pressure's slope (MPa/K) | α (10⁻⁶/K) |
| --- | --- | --- | --- |
| xx | 1.148 | 3.312 | 4.08 |
| yy | 1.148 | 3.312 | 4.08 |
| zz | 0.934 | 2.695 | 1.67 |
| yz | 0.000 | 0.000 | 0.00 |
| xz | 0.000 | 0.000 | 0.00 |
| xy | 0.000 | 0.000 | 0.00 |

The first three add up to a volume coefficient of 9.8×10⁻⁶/K, and the shears are engineering strains. The tensor's principal values are 1.7, 4.1, 4.1×10⁻⁶/K. Zero-point motion alone swells the static cell by 0.64% in volume. The heat capacity at constant pressure adds T·V·α·C·α, which is 0.0065 k per atom at 300 K.

| T (K) | γ = αBV/Cv | α along a (10⁻⁶/K) | along b | along c | α volume | Volume over the static one (%) | Cp (J/(K mol of atoms)) |
| --- | --- | --- | --- | --- | --- | --- | --- |
| 30 | 0.903 | 0.08 | 0.08 | −0.03 | 0.13 | 0.637 | 0.250 |
| 40 | 0.884 | 0.19 | 0.19 | −0.06 | 0.31 | 0.637 | 0.631 |
| 50 | 0.891 | 0.35 | 0.35 | −0.12 | 0.57 | 0.638 | 1.163 |
| 75 | 0.904 | 0.83 | 0.83 | −0.27 | 1.40 | 0.640 | 2.798 |
| 100 | 0.907 | 1.30 | 1.30 | −0.29 | 2.31 | 0.645 | 4.594 |
| 125 | 0.921 | 1.74 | 1.74 | −0.19 | 3.29 | 0.652 | 6.443 |
| 150 | 0.943 | 2.15 | 2.15 | 0.02 | 4.33 | 0.661 | 8.269 |
| 200 | 0.997 | 2.92 | 2.92 | 0.57 | 6.41 | 0.688 | 11.610 |
| 250 | 1.043 | 3.57 | 3.57 | 1.15 | 8.29 | 0.725 | 14.354 |
| 300 | 1.078 | 4.08 | 4.08 | 1.67 | 9.83 | 0.771 | 16.499 |
| 350 | 1.103 | 4.48 | 4.48 | 2.09 | 11.06 | 0.823 | 18.150 |
| 400 | 1.121 | 4.79 | 4.79 | 2.43 | 12.01 | 0.881 | 19.420 |
| 450 | 1.135 | 5.03 | 5.03 | 2.70 | 12.76 | 0.943 | 20.406 |
| 500 | 1.145 | 5.22 | 5.22 | 2.92 | 13.36 | 1.008 | 21.181 |
| 600 | 1.159 | 5.49 | 5.49 | 3.23 | 14.20 | 1.146 | 22.299 |
| 700 | 1.168 | 5.66 | 5.66 | 3.44 | 14.76 | 1.291 | 23.050 |
| 800 | 1.174 | 5.78 | 5.78 | 3.58 | 15.15 | 1.441 | 23.580 |
| 900 | 1.179 | 5.87 | 5.87 | 3.69 | 15.42 | 1.594 | 23.972 |
| 1000 | 1.182 | 5.93 | 5.93 | 3.76 | 15.62 | 1.749 | 24.273 |

Under 30 K the mesh is too coarse for the few modes that count.

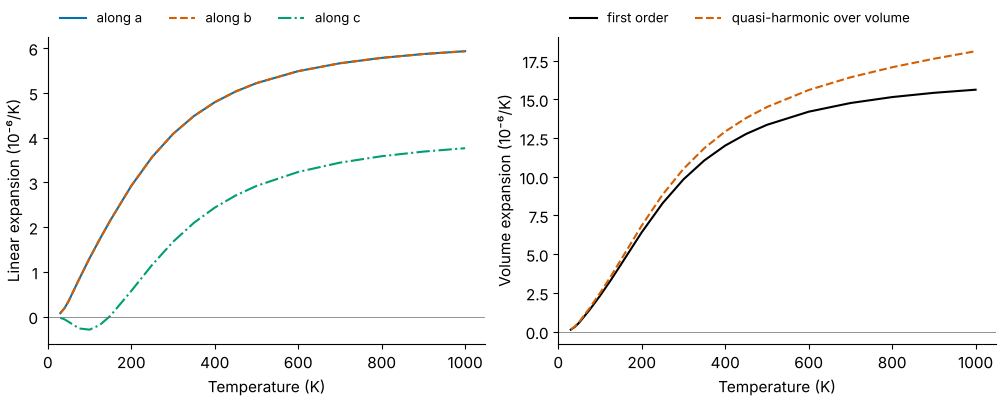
The coefficients of thermal expansion of S1, along the conventional cell's axes to first order (left) and of its volume (right). The quasi-harmonic curve ends where its least free energy leaves the volumes in the fit, or at 1,000 K.

### The quasi-harmonic approximation over volume

At each of these volumes the cell's shape and the atoms were relaxed in the static potential, and the phonons were calculated again. Energies are in meV per atom, the static one being measured from the static minimum.

| Change (%) | Volume (Å³/atom) | Static energy | Static pressure (GPa) | Lowest mode (THz) | Mean (THz) | Phonons' free energy at 0 K | 300 K | 600 K | 900 K | In the fit |
| --- | --- | --- | --- | --- | --- | --- | --- | --- | --- | --- |
| −3.5 | 9.133 | 12.19 | 12.173 | 0.52 | 14.801 | 91.82 | 76.09 | 14.48 | −81.63 | yes |
| −2.0 | 9.274 | 3.87 | 6.676 | 0.52 | 14.505 | 89.98 | 73.92 | 11.33 | −85.98 | yes |
| −1.0 | 9.369 | 0.95 | 3.249 | 0.52 | 14.310 | 88.77 | 72.48 | 9.21 | −88.91 | yes |
| 0.0 | 9.464 | 0.00 | 0.000 | 0.51 | 14.118 | 87.58 | 71.04 | 7.08 | −91.87 | yes |
| 1.0 | 9.558 | 0.92 | −3.078 | 0.51 | 13.927 | 86.39 | 69.60 | 4.93 | −94.86 | yes |
| 2.0 | 9.653 | 3.61 | −5.993 | 0.50 | 13.738 | 85.22 | 68.16 | 2.76 | −97.89 | yes |
| 3.5 | 9.795 | 10.75 | −10.076 | 0.50 | 13.457 | 83.48 | 66.01 | −0.53 | −102.49 | yes |
| 5.0 | 9.937 | 21.36 | −13.832 | 0.50 | 13.181 | 81.77 | 63.83 | −3.87 | −107.19 | yes |
| 7.0 | 10.126 | 40.43 | −18.365 | 0.48 | 12.817 | 79.51 | 60.93 | −8.40 | −113.60 | yes |
| 9.5 | 10.363 | 71.31 | −23.330 | 0.47 | 12.370 | 76.74 | 57.23 | −14.29 | −121.97 | yes |

The static energy is fitted by a third-order Birch–Murnaghan curve, which gives the calculated pressures within 0.04 GPa, and the phonons' free energy by a parabola, which misses it at 300 K by at most 0.022 meV per atom. Their sum F is least at the equilibrium volume. There B = V·∂²F/∂V², α = (∂s/∂V)/B with s the entropy, and Cp = Cv + T·V·B·α².

| T (K) | Volume (Å³/atom) | B (GPa) | α volume (10⁻⁶/K) | The same to first order | Cp (J/(K mol of atoms)) |
| --- | --- | --- | --- | --- | --- |
| 0 | 9.5244 | 308.9 | 0.0 | 0.0 | 0.000 |
| 50 | 9.5247 | 308.9 | 0.6 | 0.6 | 1.179 |
| 75 | 9.5247 | 308.8 | 1.5 | 1.4 | 2.827 |
| 100 | 9.5253 | 308.6 | 2.5 | 2.3 | 4.637 |
| 125 | 9.5259 | 308.3 | 3.5 | 3.3 | 6.502 |
| 150 | 9.5268 | 308.0 | 4.6 | 4.3 | 8.345 |
| 200 | 9.5296 | 307.1 | 6.8 | 6.4 | 11.713 |
| 250 | 9.5336 | 305.9 | 8.8 | 8.3 | 14.471 |
| 300 | 9.5382 | 304.6 | 10.5 | 9.8 | 16.621 |
| 350 | 9.5434 | 303.3 | 11.8 | 11.1 | 18.271 |
| 400 | 9.5493 | 301.8 | 12.9 | 12.0 | 19.539 |
| 450 | 9.5557 | 300.3 | 13.8 | 12.8 | 20.523 |
| 500 | 9.5625 | 298.8 | 14.5 | 13.4 | 21.297 |
| 600 | 9.5770 | 295.6 | 15.6 | 14.2 | 22.414 |
| 700 | 9.5923 | 292.4 | 16.4 | 14.8 | 23.168 |
| 800 | 9.6083 | 289.1 | 17.1 | 15.1 | 23.705 |
| 900 | 9.6249 | 285.8 | 17.6 | 15.4 | 24.108 |
| 1000 | 9.6422 | 282.4 | 18.1 | 15.6 | 24.425 |

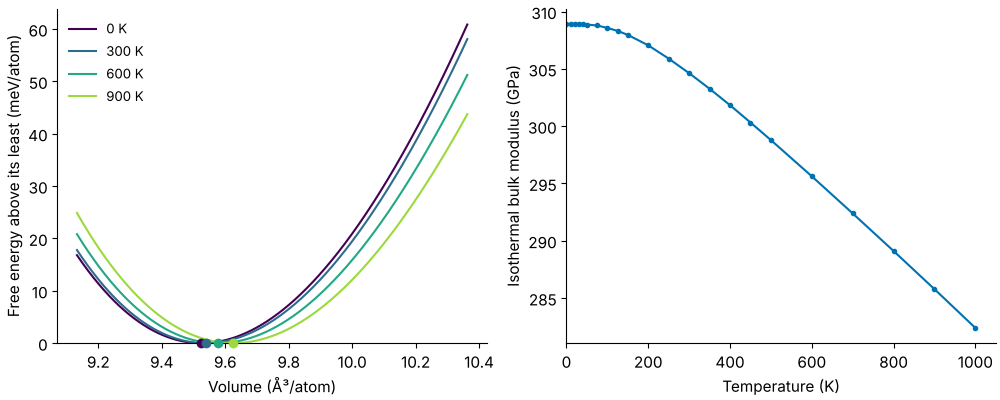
The fitted quasi-harmonic free energy of S1 against volume, each curve measured from its own lowest value, with a dot on each minimum that lies inside the range (left). The bulk modulus is the curvature at the minimum (right).

### Error bars

The first-order calculation was repeated with a supercell of 1674 atoms, a mesh of 10×10×2 and strains of ±1.0%. Its lowest mode is 0.84 THz. At 300 K the two runs give the following.

| Run | α along a (10⁻⁶/K) | along b | along c | α volume | γ = αBV/Cv | Static B (GPa) | Cp (J/(K mol of atoms)) | Entropy (J/(K mol of atoms)) |
| --- | --- | --- | --- | --- | --- | --- | --- | --- |
| Main | 4.08 | 4.08 | 1.67 | 9.83 | 1.08 | 316.24 | 16.50 | 13.31 |
| Repeated | 4.09 | 4.09 | 1.66 | 9.84 | 1.08 | 316.29 | 16.50 | 13.31 |

The fit over volume was repeated without an outer volume.

| Fit | B (GPa) | α volume (10⁻⁶/K) |
| --- | --- | --- |
| All volumes | 304.62 | 10.51 |
| Without the smallest | 304.92 | 10.45 |
| Without the largest | 304.92 | 10.50 |

The potential was tested against r²SCAN+rVV10 in a cell of 27 atoms of S1, at rest and with every atom moved at random by about 0.06 Å along each axis, one way and then the opposite way. The part of the forces that changes sign is harmonic, and the part that keeps its sign is anharmonic.

| Part | DFT's rms force (eV/Å) | The potential's over DFT's, by least squares | Rms miss |
| --- | --- | --- | --- |
| Harmonic | 1.8291 | 1.01 | 4% |
| Anharmonic | 0.3975 | 0.99 | 12% |

Scaling each set of constants to match DFT gives a further row. The expansion goes as the cubic constants over the square of the harmonic ones, γ as their plain ratio, B as the harmonic ones, and the entropy as −1.5R times their logarithm.

| Value | Source | Arithmetic | Change |
| --- | --- | --- | --- |
| Volume expansion, first order (10⁻⁶/K) | supercell, mesh and strain | 9.84 − 9.83 | 0.01 |
| Volume expansion, first order (10⁻⁶/K) | the two theories | 10.51 − 9.83 | 0.68 |
| Volume expansion, first order (10⁻⁶/K) | the overall force ratio to DFT | 9.83 × (1.01²/0.99 − 1) | 0.30 |
| Volume expansion, quasi-harmonic over volume (10⁻⁶/K) | the two theories | 9.83 − 10.51 | −0.68 |
| Volume expansion, quasi-harmonic over volume (10⁻⁶/K) | the fit's range | 10.45 − 10.51 | −0.06 |
| Volume expansion, quasi-harmonic over volume (10⁻⁶/K) | the overall force ratio to DFT | 10.51 × (1.01²/0.99 − 1) | 0.32 |
| Grüneisen parameter, αBV/Cv | supercell, mesh and strain | 1.08 − 1.08 | 0.00 |
| Grüneisen parameter, αBV/Cv | the two theories | 0.68 × 0.1096, which is BV/Cv in 10⁶ K | 0.07 |
| Grüneisen parameter, αBV/Cv | the overall force ratio to DFT | 1.08 × (1.01/0.99 − 1) | 0.02 |
| Cp (J/(K mol of atoms)) | supercell, mesh and strain | 16.50 − 16.50 | 0.00 |
| Cp (J/(K mol of atoms)) | the expansion's bar | 2 × 0.74/9.83 × 0.05, which is Cp − Cv | 0.01 |
| Vibrational entropy (J/(K mol of atoms)) | supercell, mesh and strain | 13.31 − 13.31 | 0.00 |
| Vibrational entropy (J/(K mol of atoms)) | the overall force ratio to DFT | 1.5R × ln 1.01 | 0.12 |
| Static bulk modulus (GPa) | supercell, mesh and strain | 316.29 − 316.24 | 0.05 |
| Static bulk modulus (GPa) | the overall force ratio to DFT | 316.24 × (1/1.01 − 1) | −3.13 |
| Bulk modulus, quasi-harmonic over volume (GPa) | the fit's range | 304.92 − 304.62 | 0.30 |
| Bulk modulus, quasi-harmonic over volume (GPa) | the overall force ratio to DFT | 304.62 × (1/1.01 − 1) | −3.02 |

A value's bar is the root of the sum of the squares of its changes, and at least one in the last place that is printed.

## The polymorph's values

| At 300 K | Value | Error bar | The bar covers |
| --- | --- | --- | --- |
| Volume expansion, first order (10⁻⁶/K) | 9.8 | ±0.7 | supercell, mesh and strain; the two theories; the overall force ratio to DFT |
| Volume expansion, quasi-harmonic over volume (10⁻⁶/K) | 10.5 | ±0.8 | the two theories; the fit's range; the overall force ratio to DFT |
| Grüneisen parameter, αBV/Cv | 1.08 | ±0.07 | supercell, mesh and strain; the two theories; the overall force ratio to DFT |
| Cp (J/(K mol of atoms)) | 16.50 | ±0.01 | supercell, mesh and strain; the expansion's bar |
| Vibrational entropy (J/(K mol of atoms)) | 13.31 | ±0.12 | supercell, mesh and strain; the overall force ratio to DFT |
| Static bulk modulus (GPa) | 316.2 | ±3.1 | supercell, mesh and strain; the overall force ratio to DFT |
| Bulk modulus, quasi-harmonic over volume (GPa) | 304.6 | ±3.0 | the fit's range; the overall force ratio to DFT |
| Cp (J/(g K)) | 0.295 | ±0.001 | supercell, mesh and strain; the expansion's bar |
| Debye temperature of the hot limit, from the mean square frequency (K) | 967 | not calculated | nothing |

The linear expansion of S1 at 300 K, to first order and in 10⁻⁶/K, is:

| Run | Along a | Along b | Along c | Least principal value | Middle | Greatest |
| --- | --- | --- | --- | --- | --- | --- |
| Main | 4.1 | 4.1 | 1.7 | 1.7 | 4.1 | 4.1 |
| Repeated with other settings | 4.1 | 4.1 | 1.7 | 1.7 | 4.1 | 4.1 |

No bar covers anharmonicity beyond the quasi-harmonic level or the functional's error. The test against DFT enters only as overall ratios of the forces in a fixed cell, and strains nothing, so the potential's error can be far over these bars, most of all in the bulk modulus. No separate long-range electric term is added to the phonons, so the splitting of longitudinal from transverse optical modes is missing at Γ and rough near it. Values above room temperature assume that the phase survives.
